# Isotope shifts of the vibrations: LiAgH2O2, polymorph S2

The nominal charges in LiAgH2O2 are Li +1, Ag +1, H +1 and O -2.

The modes are from r²SCAN+rVV10, in our DFT code.

Changing an isotope changes the masses and leaves the force constants alone, so the shifts show which atoms each line belongs to. The dynamical matrix was built again from the force constants that were calculated for the vibrations at Γ, with each of the elements below in turn given another mass, and modes were paired by the overlap of their eigenvectors. A star marks a pair whose squared overlap is under 0.7, where the new mass mixes neighbouring modes and the shift means little. The masses are physical constants.

| Element | Usual mass (amu) | Substituted mass (amu) |
| --- | --- | --- |
| H | 1.008 | 2.014 |
| Li | 6.940 | 6.015 |
| O | 15.999 | 17.999 |
| Ag | 107.868 | 108.905 |

| cm⁻¹ | Symmetry | H's share (%), and shift with ²H (cm⁻¹) | Li's share (%), and shift with ⁶Li (cm⁻¹) | O's share (%), and shift with ¹⁸O (cm⁻¹) | Ag's share (%), and shift with ¹⁰⁹Ag (cm⁻¹) |
| --- | --- | --- | --- | --- | --- |
| 52.5 | Au | 0, -0.11 | 1, 0.03 | 5, -0.17 | 94, -0.23 |
| 62.4 | Ag | 0, -0.07 | 0, 0.00 | 3, -0.13 | 96, -0.29 |
| 76.8 | Ag | 0, -0.10 | 0, 0.01 | 2, -0.11 | 97, -0.36 |
| 78.4 | Au | 1, -0.26 | 2, 0.09 | 19, -0.90 | 79, -0.30 |
| 84.3 | Bg | 0, -0.13 | 0, 0.01 | 2, -0.11 | 98, -0.39 |
| 85.9 | Ag | 1, -0.52 | 2, 0.14 | 27, -1.41 | 70, -0.29 |
| 94.1 | Bg | 1, -0.43 | 0, 0.02 | 17, -0.99 | 82, -0.37 |
| 113.2 | Bu | 3, -1.70 | 16, 1.21 | 54, -3.64 | 27, -0.14 |
| 119.6 | Bu | 0, -0.11 | 0, 0.04 | 2, -0.09 | 98, -0.56 |
| 120.1 | Bg | 1, -0.44 | 2, 0.14 | 10, -1.36 | 87, -0.50 |
| 125.8 | Au | 4, -2.45 | 13, 1.13 | 54, -3.92 | 29, -0.17 |
| 130.4 | Bg | 4, -2.29 | 9, 0.83 | 75, -5.02 | 12, -0.07 |
| 136.7 | Ag | 4, -2.42 | 17, 1.56 | 67, -5.35 | 12, -0.08 |
| 141.9 | Bu | 6, -4.11 | 7, 0.64 | 85, -6.94 | 3, -0.02 |
| 179.7 | Ag | 9, -8.11 | 6, 0.66 | 82, -8.51 | 3, -0.03 |
| 192.1 | Au | 5, -5.28 | 13, 1.67 | 78, -8.70 | 4, -0.03 |
| 211.7 | Bg | 8, -8.60 | 10, 1.37 | 81, -10.01 | 1, -0.01 |
| 225.5 | Bu | 3, -3.45 | 14, 2.12 | 82, -10.81 | 0, 0.00 |
| 242.8 | Au | 6, -6.98 | 21, 3.35 | 72, -10.40 | 1, -0.01 |
| 272.8 | Ag | 3, -4.15 | 10, 1.75 | 86, -13.61 | 1, -0.02 |
| 273.4 | Bg | 9, -11.90 | 13, 2.32 | 77, -12.35 | 1, -0.01 |
| 297.3 | Ag | 6, -9.31 | 17, 3.11 | 75, -13.19 | 2, -0.02 |
| 317.3 | Au | 4, -6.96 | 7, 1.39 | 89, -16.31 | 0, 0.00 |
| 335.2 | Bg | 4, -6.49 | 13, 2.49 | 82, -16.37 | 1, -0.01 |
| 340.3 | Bu | 10, -17.94 | 6, 1.14 | 84, -16.70 | 0, -0.01 |
| 381.7 | Bg | 1, -1.55 | 74, 20.48 | 24, -5.45 | 1, -0.02 |
| 388.6 | Au | 1, -3.79 | 49, 11.52 | 44, -11.25 | 6, -0.12 |
| 390.2 | Ag | 2, -3.85 | 75, 21.65 | 23, -4.88 | 1, -0.02 |
| 395.4 | Bu | 1, -3.65 | 48, 7.18* | 42, -15.20* | 9, -0.17 |
| 407.1 | Bu | 3, -6.24 | 21, 10.90* | 73, -11.98* | 3, -0.05 |
| 422.1 | Au | 3, -8.22 | 10, 3.86 | 84, -19.18 | 3, -0.06 |
| 424.6 | Bg | 3, -8.46 | 9, 3.08 | 85, -20.55 | 2, -0.05 |
| 428.4 | Bu | 3, -7.20 | 66, 20.36 | 24, -6.20 | 7, -0.15 |
| 432.6 | Ag | 2, -6.64 | 47, 11.06 | 45, -13.24 | 6, -0.12 |
| 461.0 | Au | 3, -12.83 | 71, 24.54 | 27, -6.24 | 0, 0.00 |
| 468.9 | Au | 2, -6.18 | 21, 9.01 | 65, -17.44 | 12, -0.26 |
| 472.5 | Bg | 5, -24.90* | 41, 5.50* | 47, -17.87* | 7, -0.15 |
| 473.7 | Ag | 2, -10.72* | 4, 1.36 | 83, -23.02 | 10, -0.23 |
| 478.0 | Ag | 3, -7.54* | 37, 17.91 | 58, -13.33 | 1, -0.03 |
| 478.7 | Bu | 2, -7.08 | 33, 14.79 | 57, -14.58 | 8, -0.18 |
| 479.5 | Bg | 4, -8.90 | 35, 21.76* | 53, -8.53* | 8, -0.19 |
| 514.4 | Bu | 3, -13.78 | 73, 28.14 | 24, -6.78 | 0, 0.00 |
| 534.7 | Ag | 3, 3.89 | 78, 31.01 | 19, -5.43 | 0, 0.00 |
| 545.7 | Au | 10, 11.63* | 74, 29.23 | 16, -4.67 | 0, 0.00 |
| 578.0 | Bg | 2, -7.20 | 77, 33.40 | 21, -6.56 | 0, 0.00 |
| 676.4 | Au | 83, -186.89* | 10, 6.10 | 7, -2.52 | 0, 0.00 |
| 682.6 | Ag | 91, -185.10* | 3, 2.21 | 6, -2.18 | 0, 0.00 |
| 684.2 | Bg | 83, -146.22 | 13, 7.33 | 4, -1.64 | 0, 0.00 |
| 711.2 | Bu | 88, -164.07 | 4, 2.44 | 8, -3.15 | 0, 0.00 |
| 884.2 | Ag | 96, -243.66 | 0, 0.21 | 3, -1.66 | 0, -0.01 |
| 899.3 | Bg | 95, -241.34 | 1, 0.56 | 4, -1.99 | 0, -0.01 |
| 908.1 | Bu | 97, -256.13 | 0, 0.16 | 2, -1.11 | 0, 0.00 |
| 919.8 | Bu | 94, -247.58 | 2, 1.19 | 4, -1.97 | 0, -0.01 |
| 927.7 | Ag | 95, -252.40 | 2, 1.70 | 3, -1.45 | 0, 0.00 |
| 944.4 | Au | 94, -242.10* | 3, 2.54 | 3, -1.60 | 0, 0.00 |
| 964.1 | Au | 96, -272.57* | 1, 0.72 | 3, -1.36 | 0, 0.00 |
| 971.3 | Bg | 97, -271.13 | 0, 0.35 | 3, -1.36 | 0, 0.00 |
| 1023.5 | Au | 97, -287.44 | 0, 0.17 | 2, -1.38 | 0, 0.00 |
| 1032.3 | Bu | 96, -285.53 | 1, 0.82 | 3, -1.53 | 0, -0.01 |
| 1056.0 | Ag | 94, -281.64 | 0, 0.40 | 5, -3.07 | 0, 0.00 |
| 1075.5 | Bg | 95, -293.95 | 1, 1.25 | 3, -1.80 | 0, 0.00 |
| 3381.1 | Ag | 94, -914.61 | 0, 0.01 | 6, -11.82 | 0, 0.00 |
| 3385.3 | Bu | 94, -915.42 | 0, 0.01 | 6, -11.89 | 0, 0.00 |
| 3386.7 | Au | 94, -917.61 | 0, 0.02 | 6, -11.60 | 0, 0.00 |
| 3394.3 | Bg | 94, -920.93 | 0, 0.01 | 6, -11.41 | 0, 0.00 |
| 3635.8 | Ag | 94, -990.61 | 0, 0.01 | 6, -11.61 | 0, 0.00 |
| 3636.4 | Bu | 94, -990.99 | 0, 0.01 | 6, -11.57 | 0, 0.00 |
| 3639.4 | Bg | 94, -991.29 | 0, 0.00 | 6, -11.66 | 0, 0.00 |
| 3639.7 | Au | 94, -991.89 | 0, 0.02 | 6, -11.56 | 0, 0.00 |

For a small change of mass, or a mode that the element dominates, and unless the mode mixes with a near one of its own symmetry, a shift is close to ω[√(1 − s(1 − m/m′)) − 1], where m and m′ are the two masses and s is the element's share of the kinetic energy. That is exact for a diatomic molecule, and for any mode to first order in the change of mass. For the mode at 3640 cm⁻¹ (Au) with ²H that is 3639.7 × [√(1 − 0.943 × 0.4995) − 1] = -992.36 cm⁻¹, against -991.89 from the whole matrix. The shifts are harmonic, and leave out the change of volume and the disorder of a mixture of isotopes.

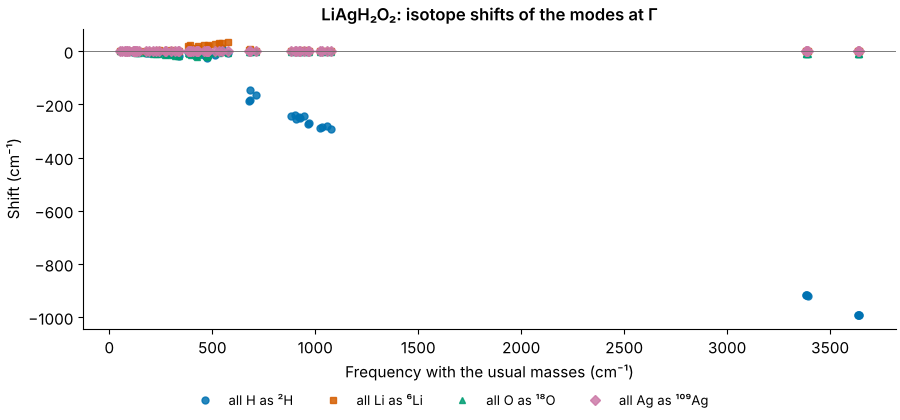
How far each real mode at Γ of polymorph S2 of LiAgH2O2 moves when all atoms of one element are given another isotope's mass.
